# The orderings of LiCrGaCuCl6 on framework F1

The nominal charges in LiCrGaCuCl6 are Li +1, Cr +3, Ga +1, Cu +1 and Cl -1. This lists ways in which its elements can be arranged on one framework, each relaxed, atoms and cell together. These energies come from a learned interatomic potential, not from DFT, and are for static structures at zero pressure.

Framework F1 was taken from state S1. In its cell of 60 atoms, Li, Cu and Ga share sites, which gives 17153136 arrangements. With the shared sites taken as alike it has space group P1, and 3 symmetry operations map the cell on itself. 1689 distinct ones were relaxed. A lattice cluster expansion proposed most of them, by importance sampling, but every energy is the potential's own. In 1393 the atoms left the framework as they relaxed. Most random orderings don't keep this framework.

The mean cell, in Å and degrees: a 10.815, b 11.036, c 13.659, α 79.0, β 96.0, γ 60.7
Its other atoms, in fractional coordinates:
Cr 0.179 0.665 0.754
Cr 0.840 0.997 0.752
Cr 0.513 0.998 0.754
Cr 0.173 0.330 0.752
Cr 0.846 0.332 0.754
Cr 0.507 0.664 0.752
Cl 0.906 0.142 0.639
Cl 0.276 0.214 0.092
Cl 0.757 0.864 0.861
Cl 0.265 0.791 0.645
Cl 0.941 0.809 0.644
Cl 0.075 0.865 0.867
Cl 0.950 0.213 0.096
Cl 0.072 0.102 0.423
Cl 0.709 0.105 0.403
Cl 0.110 0.530 0.868
Cl 0.613 0.212 0.082
Cl 0.048 0.797 0.405
Cl 0.239 0.475 0.639
Cl 0.610 0.547 0.092
Cl 0.091 0.197 0.861
Cl 0.599 0.124 0.645
Cl 0.274 0.142 0.644
Cl 0.408 0.199 0.867
Cl 0.283 0.547 0.096
Cl 0.406 0.436 0.423
Cl 0.043 0.439 0.403
Cl 0.443 0.863 0.868
Cl 0.946 0.545 0.082
Cl 0.382 0.130 0.405
Cl 0.573 0.808 0.639
Cl 0.943 0.880 0.092
Cl 0.424 0.531 0.861
Cl 0.932 0.457 0.645
Cl 0.608 0.475 0.644
Cl 0.741 0.532 0.867
Cl 0.616 0.880 0.096
Cl 0.739 0.769 0.423
Cl 0.376 0.772 0.403
Cl 0.776 0.197 0.868
Cl 0.279 0.879 0.082
Cl 0.715 0.464 0.405
The shared sites:
1 0.685 0.694 0.984
2 0.146 0.034 0.632
3 0.142 0.248 0.341
4 0.829 0.220 0.433
5 0.033 0.694 0.984
6 0.077 0.304 0.157
7 0.018 0.028 0.984
8 0.479 0.367 0.632
9 0.475 0.581 0.341
10 0.163 0.553 0.433
11 0.366 0.028 0.984
12 0.411 0.637 0.157
13 0.352 0.361 0.984
14 0.812 0.700 0.632
15 0.809 0.915 0.341
16 0.496 0.887 0.433
17 0.699 0.361 0.984
18 0.744 0.971 0.157

Each line gives the elements on the shared sites in that order, the space group before relaxing if it isn't P1, the number of arrangements that symmetry makes the same as this one, the relaxed volume in Å³/atom, and the energy in meV per atom above the lowest state of LiCrGaCuCl6 that the search found. These are the 100 lowest of the 1689, in no order.

Li Cu Ga Cu Cu Ga Li Li Ga Li Cu Ga Li Cu Ga Cu Li Ga, ×3, 22.85, +7.3
Li Cu Ga Cu Li Ga Cu Li Ga Li Li Ga Cu Cu Ga Cu Li Ga, ×3, 22.89, +7.3
Li Cu Ga Li Li Ga Li Cu Ga Cu Cu Ga Cu Li Ga Cu Li Ga, ×3, 22.87, +7.3
Li Cu Ga Li Cu Ga Cu Cu Ga Cu Li Ga Li Li Ga Cu Li Ga, ×3, 22.82, +7.4
Li Cu Ga Cu Li Ga Cu Cu Ga Li Li Ga Li Cu Ga Cu Li Ga, ×3, 22.72, +3.7
Cu Cu Ga Li Li Ga Li Cu Ga Li Li Ga Cu Cu Ga Cu Li Ga, ×3, 22.88, +6.7
Li Cu Ga Cu Li Ga Cu Li Ga Cu Cu Ga Li Cu Ga Li Li Ga, ×3, 22.77, +8.0
Li Li Ga Cu Cu Ga Cu Cu Ga Li Li Ga Li Cu Ga Cu Li Ga, ×3, 22.80, +7.6
Cu Li Ga Cu Li Ga Li Cu Ga Cu Li Ga Cu Li Ga Cu Li Ga, ×3, 22.84, +8.0
Cu Cu Ga Li Li Ga Li Cu Ga Cu Cu Ga Li Cu Ga Li Li Ga, ×3, 22.85, +6.9
Li Cu Ga Cu Li Ga Cu Cu Ga Cu Li Ga Li Cu Ga Li Li Ga, ×3, 22.72, +3.6
Li Cu Ga Cu Li Ga Cu Cu Ga Cu Li Ga Li Li Ga Cu Li Ga, ×3, 22.69, +4.3
Cu Cu Ga Cu Li Ga Cu Li Ga Li Li Ga Li Cu Ga Cu Li Ga, ×3, 22.88, +7.3
Li Cu Ga Cu Cu Ga Li Li Ga Cu Li Ga Cu Li Ga Cu Li Ga, ×3, 22.82, +8.1
Cu Li Ga Cu Li Ga Li Cu Ga Li Cu Ga Li Cu Ga Cu Li Ga, ×3, 22.86, +7.3
Li Cu Ga Li Cu Ga Cu Cu Ga Li Li Ga Li Cu Ga Li Cu Ga, ×3, 22.96, +9.6
Li Li Ga Cu Li Ga Li Cu Ga Cu Cu Ga Cu Li Ga Cu Li Ga, ×3, 22.82, +8.1
Li Cu Ga Cu Cu Ga Li Cu Ga Cu Li Ga Li Li Ga Li Cu Ga, ×3, 22.88, +7.3
Li Li Ga Cu Li Ga Cu Cu Ga Li Cu Ga Li Cu Ga Cu Li Ga, ×3, 22.75, +8.1
Li Li Ga Cu Cu Ga Li Li Ga Cu Li Ga Li Cu Ga Cu Cu Ga, ×3, 22.82, +8.0
Cu Li Ga Cu Li Ga Cu Cu Ga Cu Li Ga Li Li Ga Cu Li Ga, ×3, 22.84, +8.1
Li Cu Ga Cu Li Ga Li Cu Ga Cu Cu Ga Li Cu Ga Li Li Ga, ×3, 22.71, +3.6
Cu Li Ga Li Li Ga Li Cu Ga Cu Li Ga Li Cu Ga Cu Cu Ga, ×3, 22.84, +7.5
Li Li Ga Cu Cu Ga Li Cu Ga Cu Cu Ga Li Cu Ga Li Li Ga, ×3, 22.86, +7.3
Li Cu Ga Li Cu Ga Li Cu Ga Cu Cu Ga Li Li Ga Cu Li Ga, ×3, 22.86, +7.3
Li Cu Ga Li Li Ga Cu Cu Ga Cu Li Ga Cu Li Ga Cu Li Ga, ×3, 22.88, +7.2
Li Cu Ga Li Li Ga Cu Cu Ga Cu Cu Ga Li Li Ga Cu Li Ga, ×3, 22.76, +8.0
Cu Cu Ga Cu Li Ga Li Cu Ga Cu Li Ga Li Li Ga Cu Li Ga, ×3, 22.69, +4.3
Li Cu Ga Cu Li Ga Li Li Ga Li Cu Ga Cu Cu Ga Cu Li Ga, ×3, 22.84, +7.4
Cu Cu Ga Li Li Ga Cu Li Ga Li Li Ga Cu Cu Ga Cu Li Ga, ×3, 23.08, +9.8
Cu Cu Ga Cu Li Ga Li Li Ga Cu Cu Ga Li Li Ga Cu Li Ga, ×3, 22.79, +8.2
Li Cu Ga Cu Li Ga Li Cu Ga Li Li Ga Cu Cu Ga Cu Li Ga, ×3, 22.72, +3.5
Li Cu Ga Li Cu Ga Li Cu Ga Li Cu Ga Li Li Ga Cu Cu Ga, ×3, 23.03, +9.8
Li Cu Ga Cu Li Ga Li Cu Ga Li Cu Ga Li Cu Ga Cu Li Ga, ×3, 22.71, +3.6
Cu Cu Ga Li Li Ga Cu Cu Ga Li Li Ga Li Cu Ga Cu Li Ga, ×3, 22.87, +6.8
Li Cu Ga Li Cu Ga Li Cu Ga Li Cu Ga Li Cu Ga Li Cu Ga, ×1, 23.02, +9.3
Cu Li Ga Cu Li Ga Cu Cu Ga Li Li Ga Li Cu Ga Cu Li Ga, ×3, 22.87, +7.4
Cu Cu Ga Cu Li Ga Li Li Ga Cu Li Ga Cu Cu Ga Li Li Ga, ×3, 22.86, +7.4
Cu Cu Ga Cu Li Ga Li Li Ga Cu Cu Ga Li Cu Ga Li Li Ga, ×3, 22.82, +7.4
Cu Cu Ga Cu Li Ga Li Cu Ga Li Li Ga Li Cu Ga Li Cu Ga, ×3, 22.80, +6.9
Li Cu Ga Li Cu Ga Li Cu Ga Cu Li Ga Cu Cu Ga Li Li Ga, ×3, 22.86, +6.8
Li Li Ga Cu Li Ga Cu Cu Ga Cu Cu Ga Li Li Ga Cu Li Ga, ×3, 22.75, +8.8
Li Li Ga Cu Cu Ga Li Cu Ga Cu Cu Ga Li Li Ga Cu Li Ga, ×3, 22.83, +7.9
Li Li Ga Cu Li Ga Cu Cu Ga Cu Li Ga Cu Li Ga Cu Li Ga, ×3, 22.84, +8.0
Li Cu Ga Li Cu Ga Li Cu Ga Cu Cu Ga Li Cu Ga Li Li Ga, ×3, 22.87, +6.7
Cu Li Ga Cu Cu Ga Li Cu Ga Cu Li Ga Li Cu Ga Li Li Ga, ×3, 22.76, +8.0
Li Cu Ga Cu Li Ga Li Cu Ga Cu Cu Ga Li Li Ga Cu Li Ga, ×3, 22.69, +4.2
Li Cu Ga Li Li Ga Cu Cu Ga Li Li Ga Cu Cu Ga Cu Li Ga, ×3, 22.87, +6.7
Li Cu Ga Li Li Ga Cu Li Ga Cu Li Ga Li Cu Ga Cu Cu Ga, ×3, 22.85, +7.3
Li Cu Ga Li Li Ga Cu Cu Ga Li Cu Ga Li Cu Ga Cu Li Ga, ×3, 22.77, +7.5
Li Cu Ga Cu Li Ga Li Li Ga Li Li Ga Cu Cu Ga Cu Cu Ga, ×3, 22.78, +8.0
Li Li Ga Cu Cu Ga Li Cu Ga Cu Li Ga Li Cu Ga Li Cu Ga, ×3, 22.84, +7.3
Li Cu Ga Cu Li Ga Li Cu Ga Cu Li Ga Li Cu Ga Cu Li Ga, ×1, 22.63, 0.0
Li Cu Ga Li Cu Ga Li Cu Ga Cu Li Ga Li Li Ga Cu Cu Ga, ×3, 22.83, +7.3
Li Cu Ga Cu Li Ga Li Cu Ga Li Li Ga Li Cu Ga Cu Cu Ga, ×3, 22.71, +3.6
Cu Cu Ga Cu Li Ga Li Li Ga Cu Li Ga Li Li Ga Cu Cu Ga, ×3, 22.79, +8.2
Li Li Ga Cu Li Ga Cu Cu Ga Li Li Ga Li Cu Ga Cu Cu Ga, ×3, 22.84, +7.5
Li Cu Ga Cu Cu Ga Cu Cu Ga Li Li Ga Li Cu Ga Li Li Ga, ×3, 22.83, +6.9
Cu Cu Ga Li Li Ga Cu Cu Ga Li Li Ga Cu Cu Ga Li Li Ga, ×1, 23.04, +9.4
Cu Cu Ga Cu Li Ga Li Cu Ga Cu Cu Ga Li Li Ga Li Li Ga, ×3, 22.86, +7.3
Li Cu Ga Li Cu Ga Li Cu Ga Cu Cu Ga Cu Li Ga Li Li Ga, ×3, 23.05, +9.8
Cu Li Ga Li Li Ga Li Cu Ga Cu Cu Ga Li Cu Ga Cu Li Ga, ×3, 22.88, +7.3
Li Li Ga Cu Cu Ga Li Cu Ga Cu Li Ga Li Cu Ga Cu Li Ga, ×3, 22.69, +4.2
Li Cu Ga Li Cu Ga Li Li Ga Li Cu Ga Li Cu Ga Cu Cu Ga, ×3, 23.05, +9.7
Li Cu Ga Li Cu Ga Li Li Ga Cu Li Ga Cu Cu Ga Cu Li Ga, ×3, 22.83, +7.4
Li Cu Ga Cu Li Ga Li Li Ga Cu Li Ga Cu Li Ga Cu Cu Ga, ×3, 22.75, +8.8
Cu Li Ga Cu Li Ga Cu Cu Ga Li Li Ga Cu Cu Ga Li Li Ga, ×3, 23.05, +9.9
Li Cu Ga Cu Li Ga Li Cu Ga Li Cu Ga Cu Li Ga Cu Li Ga, ×3, 22.81, +7.4
Li Cu Ga Cu Cu Ga Cu Cu Ga Li Li Ga Li Li Ga Cu Li Ga, ×3, 22.81, +7.5
Li Cu Ga Li Li Ga Cu Li Ga Cu Li Ga Cu Cu Ga Cu Li Ga, ×3, 22.86, +7.3
Li Li Ga Cu Cu Ga Li Cu Ga Cu Li Ga Li Li Ga Cu Cu Ga, ×3, 22.81, +8.0
Li Cu Ga Li Cu Ga Li Cu Ga Cu Li Ga Li Cu Ga Li Cu Ga, ×3, 22.84, +6.7
Li Cu Ga Li Li Ga Cu Cu Ga Cu Li Ga Li Cu Ga Li Cu Ga, ×3, 22.83, +6.8
Li Li Ga Li Li Ga Li Cu Ga Cu Cu Ga Cu Cu Ga Cu Li Ga, ×3, 22.88, +7.4
Cu Cu Ga Li Li Ga Li Cu Ga Li Cu Ga Cu Cu Ga Li Li Ga, ×3, 22.95, +9.6
Cu Cu Ga Li Li Ga Li Cu Ga Cu Li Ga Li Cu Ga Li Cu Ga, ×3, 22.80, +6.9
Cu Li Ga Li Cu Ga Li Cu Ga Cu Li Ga Li Cu Ga Cu Li Ga, ×3, 22.76, +8.1
Cu Li Ga Cu Li Ga Li Cu Ga Cu Li Ga Li Li Ga Cu Cu Ga, ×3, 22.79, +8.2
Li Li Ga Cu Li Ga Li Cu Ga Cu Cu Ga Li Cu Ga Cu Li Ga, ×3, 22.69, +4.2
Li Cu Ga Li Cu Ga Cu Cu Ga Cu Li Ga Cu Li Ga Li Li Ga, ×3, 23.01, +9.9
Li Li Ga Cu Li Ga Li Cu Ga Cu Li Ga Cu Cu Ga Li Cu Ga, ×3, 22.75, +8.1
Li Cu Ga Cu Cu Ga Li Li Ga Li Li Ga Li Cu Ga Cu Cu Ga, ×3, 22.88, +7.2
Li Cu Ga Li Li Ga Li Cu Ga Cu Cu Ga Li Li Ga Cu Cu Ga, ×3, 22.84, +7.3
Cu Cu Ga Cu Li Ga Cu Cu Ga Li Li Ga Li Li Ga Cu Li Ga, ×3, 22.85, +7.4
Cu Cu Ga Li Li Ga Li Li Ga Cu Cu Ga Li Cu Ga Cu Li Ga, ×3, 22.83, +7.5
Li Cu Ga Cu Li Ga Cu Li Ga Cu Li Ga Li Cu Ga Cu Li Ga, ×3, 22.70, +4.2
Cu Cu Ga Cu Cu Ga Li Cu Ga Li Li Ga Li Li Ga Cu Li Ga, ×3, 22.76, +8.1
Cu Li Ga Cu Li Ga Li Li Ga Cu Cu Ga Li Cu Ga Cu Li Ga, ×3, 22.82, +8.1
Cu Cu Ga Cu Cu Ga Li Cu Ga Li Li Ga Li Cu Ga Li Li Ga, ×3, 22.76, +7.4
Li Li Ga Li Cu Ga Li Cu Ga Li Cu Ga Li Cu Ga Cu Cu Ga, ×3, 23.05, +9.7
Li Li Ga Li Li Ga Cu Cu Ga Cu Li Ga Cu Cu Ga Cu Li Ga, ×3, 22.89, +7.2
Li Cu Ga Li Li Ga Li Cu Ga Cu Cu Ga Li Cu Ga Li Cu Ga, ×3, 22.85, +6.7
Li Cu Ga Cu Li Ga Cu Cu Ga Cu Cu Ga Li Li Ga Li Li Ga, ×3, 22.76, +8.1
Li Cu Ga Li Li Ga Li Cu Ga Cu Li Ga Cu Cu Ga Li Cu Ga, ×3, 22.76, +7.5
Li Li Ga Li Cu Ga Li Cu Ga Cu Li Ga Cu Cu Ga Cu Li Ga, ×3, 22.85, +7.4
Li Li Ga Cu Li Ga Li Cu Ga Cu Li Ga Cu Li Ga Cu Cu Ga, ×3, 22.74, +8.8
Cu Cu Ga Cu Li Ga Cu Li Ga Li Li Ga Cu Cu Ga Li Li Ga, ×3, 23.08, +9.7
Li Cu Ga Li Li Ga Li Li Ga Cu Cu Ga Cu Cu Ga Cu Li Ga, ×3, 22.82, +7.5
Li Cu Ga Cu Cu Ga Li Cu Ga Li Cu Ga Li Li Ga Cu Li Ga, ×3, 22.84, +7.3
Li Cu Ga Cu Li Ga Cu Cu Ga Li Li Ga Cu Li Ga Cu Li Ga, ×3, 22.86, +7.4

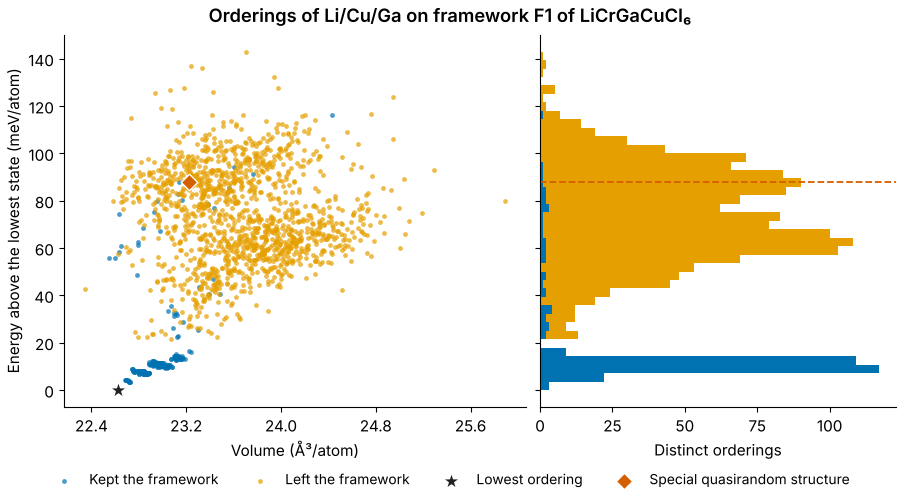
A sample of 1,689 orderings of Li/Cu/Ga in the 60-atom cell of framework F1, weighted towards low energies, lies from 0.0 to +143.0 meV/atom once relaxed. The special quasirandom structure lies at +87.9. In 1,393 the atoms left the framework.
